# Inelastic neutron scattering: Ga2Ir3Pb3O12, polymorph F1

The nominal charges in Ga2Ir3Pb3O12 are Ga +3, Ir +4, Pb +2 and O -2.

The phonons here are calculated in the learned interatomic potential that was used for the structure search.

A neutron that creates a phonon loses that phonon's energy, so the scattering at each momentum transfer Q maps the spectrum. For one mode of angular frequency ω and eigenvector e, the strength is |Σ b·exp(−Q·U·Q/2)·(Q·e)/√m|²·(n + 1)·ħ/(2ω). Σ runs over the primitive cell's N atoms, b is the natural element's coherent scattering length in pymatgen's table, U the atom's mean square displacement, m its mass and n the mode's occupation. The dynamical matrix is taken at Q with the atoms' positions in its phases, so e already holds the phase factor through which the atoms interfere. S(Q, E) is the sum of the strengths in an energy bin, averaged over the directions of Q, and divided by N and by the bin's width. Modes under 0.1 THz are left out.

Polymorph F1's values are those of ordering F1-1 (P1, 20 atoms) alone. It stands for 100% of the weight at 300 K, which is its own and that of any other orderings that weren't calculated and are assigned to it. It is periodic, so disorder among the sites isn't included.

## Polymorph F1

The phonons are the learned potential's, from a supercell of 3440 atoms. In each of 40 shells of Q, 0.25 1/Å thick, 100 vectors were drawn at random. The table gives S(Q, E) in thousandths of fm² per meV and atom, averaged over ranges of Q in 1/Å. Empty rows are skipped. Below the optical modes the scattering comes from few of the vectors, and is the least sure. Warming fills the low modes, but its thermal factor also weakens every one-phonon line, so the warm spectrum can lie under the cold one at high energies.

| Energy (meV) | 20 K, Q 0 to 2 | 20 K, Q 2 to 4 | 20 K, Q 4 to 6 | 20 K, Q 6 to 8 | 20 K, Q 8 to 10 | 300 K, Q 2 to 10 |
| --- | --- | --- | --- | --- | --- | --- |
| 0.0 to 2.5 | 0.1 | 2.1 | 12.2 | 5.6 | 19.4 | 88.0 |
| 2.5 to 4.9 | 0.1 | 3.7 | 11.9 | 30.6 | 31.0 | 108.2 |
| 4.9 to 7.4 | 0.5 | 10.9 | 32.4 | 65.3 | 107.4 | 198.3 |
| 7.4 to 9.8 | 1.8 | 26.2 | 61.9 | 124.2 | 198.3 | 286.0 |
| 9.8 to 12.3 | 1.5 | 19.6 | 47.7 | 99.1 | 144.8 | 184.5 |
| 12.3 to 14.7 | 1.4 | 16.1 | 35.8 | 79.5 | 115.6 | 127.0 |
| 14.7 to 17.2 | 1.7 | 17.3 | 40.9 | 87.2 | 128.5 | 126.6 |
| 17.2 to 19.6 | 1.5 | 13.4 | 31.2 | 73.4 | 96.5 | 90.2 |
| 19.6 to 22.1 | 1.4 | 10.0 | 24.5 | 56.8 | 72.0 | 63.5 |
| 22.1 to 24.6 | 1.8 | 11.5 | 26.4 | 56.5 | 83.8 | 64.1 |
| 24.6 to 27.0 | 1.4 | 10.3 | 28.5 | 51.7 | 74.1 | 55.1 |
| 27.0 to 29.5 | 1.4 | 9.2 | 26.4 | 48.8 | 73.0 | 49.7 |
| 29.5 to 31.9 | 1.0 | 8.9 | 22.6 | 45.2 | 64.0 | 42.6 |
| 31.9 to 34.4 | 0.4 | 4.1 | 10.8 | 18.8 | 30.4 | 18.5 |
| 34.4 to 36.8 | 0.8 | 10.2 | 27.9 | 46.5 | 70.4 | 43.4 |
| 36.8 to 39.3 | 1.1 | 10.4 | 26.4 | 47.8 | 73.8 | 42.4 |
| 39.3 to 41.7 | 0.9 | 7.4 | 18.9 | 36.5 | 54.4 | 31.1 |
| 41.7 to 44.2 | 0.7 | 7.3 | 19.2 | 35.9 | 49.6 | 29.3 |
| 44.2 to 46.7 | 1.6 | 13.2 | 34.0 | 63.0 | 90.0 | 51.5 |
| 46.7 to 49.1 | 1.4 | 11.4 | 28.1 | 50.6 | 74.2 | 41.7 |
| 49.1 to 51.6 | 1.4 | 9.9 | 26.8 | 45.4 | 69.7 | 37.8 |
| 51.6 to 54.0 | 1.0 | 8.1 | 20.4 | 36.5 | 55.9 | 29.7 |
| 54.0 to 56.5 | 0.9 | 7.4 | 20.6 | 34.6 | 54.8 | 28.5 |
| 56.5 to 58.9 | 1.1 | 7.6 | 20.9 | 35.4 | 59.2 | 29.6 |
| 58.9 to 61.4 | 1.1 | 7.1 | 17.5 | 32.1 | 48.2 | 25.1 |
| 61.4 to 63.8 | 1.4 | 7.3 | 19.1 | 32.4 | 55.7 | 26.8 |
| 63.8 to 66.3 | 0.6 | 4.0 | 9.8 | 19.6 | 27.4 | 14.4 |
| 66.3 to 68.8 | 0.9 | 5.6 | 16.2 | 27.1 | 44.7 | 22.0 |
| 68.8 to 71.2 | 1.3 | 6.6 | 17.1 | 29.4 | 47.9 | 23.4 |
| 71.2 to 73.7 | 1.0 | 4.9 | 13.0 | 22.8 | 39.8 | 18.6 |
| 73.7 to 76.1 | 1.0 | 5.6 | 15.1 | 25.5 | 40.7 | 20.3 |
| 76.1 to 78.6 | 1.4 | 6.6 | 18.2 | 32.1 | 50.6 | 24.9 |
| 78.6 to 81.0 | 1.1 | 6.1 | 16.6 | 28.3 | 44.1 | 22.0 |
| 81.0 to 83.5 | 0.1 | 0.7 | 1.8 | 2.8 | 4.9 | 2.4 |
| 83.5 to 85.9 | 0.6 | 3.1 | 8.4 | 16.1 | 24.5 | 11.9 |
| 88.4 to 90.9 | 0.8 | 2.8 | 7.5 | 14.0 | 20.9 | 10.2 |
| 90.9 to 93.3 | 0.1 | 1.0 | 2.5 | 4.7 | 7.4 | 3.5 |
| 93.3 to 95.8 | 0.3 | 1.8 | 4.8 | 9.6 | 12.6 | 6.5 |

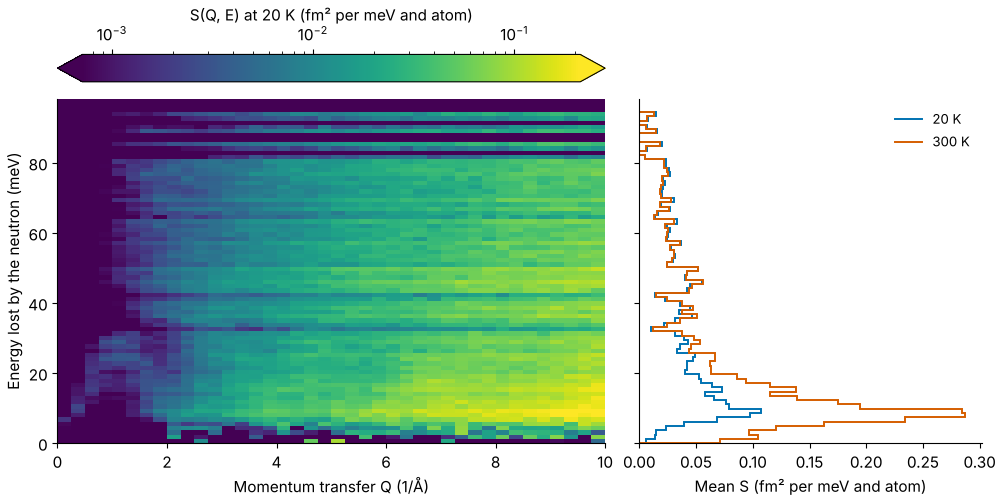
The coherent one-phonon scattering by a powder of F1 at 20 K (left, on a logarithmic scale), and its mean over Q from 2 to 10 1/Å at two temperatures (right). The speckle comes from sampling 100 vectors in each shell of Q.

These are the peaks of the mean spectrum at 20 K. A peak is a bin, 1.23 meV wide, that stands over three combined standard errors above the dip between it and any higher one. The search starts after the first bin that lies wholly above 0.1 THz, and at most the ten highest are listed.

| Energy (meV) | THz | S (fm² per meV and atom) | Standard error of S over ten batches of directions |
| --- | --- | --- | --- |
| 9.2 | 2.23 | 0.1074 | ±0.0020 |
| 15.3 | 3.71 | 0.0731 | ±0.0012 |
| 25.2 | 6.09 | 0.0488 | ±0.0012 |
| 28.9 | 6.98 | 0.0431 | ±0.0013 |
| 36.2 | 8.76 | 0.0465 | ±0.0010 |
| 38.7 | 9.35 | 0.0443 | ±0.0011 |
| 46.0 | 11.13 | 0.0550 | ±0.0008 |
| 49.7 | 12.02 | 0.0515 | ±0.0009 |
| 57.1 | 13.80 | 0.0369 | ±0.0009 |
| 63.2 | 15.29 | 0.0329 | ±0.0007 |

## Limits

The bars cover the sampling alone. Incoherent scattering, absorption, scattering by several phonons and the modes' widths are left out, as is which Q and E an instrument can reach. No separate long-range electric term is added to the phonons, so the splitting of longitudinal from transverse optical modes is missing at Γ and rough near it. Neutrons are strongly absorbed by natural Ir, and that absorption is left out. The potential has no spins, and magnetic scattering is left out.
